# Thermoelectric transport: Nb5Ag3Cl28, polymorph S2

The bands are VASP's, in r²SCAN, with a Hubbard U where the polymorph has one.

The nominal charges in Nb5Ag3Cl28 are Nb +5, Ag +1 and Cl -1.

## Thermoelectric transport in Nb5Ag3Cl28 (S2)

State S2 stands for the polymorph. Values are also given for S1, which has no share of its own. The bands, and any rates of scattering, are those of the calculation of the carriers.

## Ordering S2

### From the bands alone

The Seebeck coefficient S is the mean entropy that a carrier takes with it, over its charge. It depends on how the time between collisions changes with energy, and not on its size, so with few carriers, all of one kind, the bands nearly settle it. Rigid bands are filled to each doping. Two simple models show how much it hangs on the scattering: one time for all carriers, and a rate in proportion to the density of states, as sound waves give. σ/τ is the conductivity for each second of that one time. A mean S is tr(σS)/tr σ, in which each direction counts by its conductivity, so off-diagonal terms can put it outside the three entries shown. The second model's rate can turn the sign of S, which is that model's doing and no prediction. Where heat excites about as many carriers as the doping gives, electrons and holes cancel in S, which then hangs on the gap and on the ratio of their times.

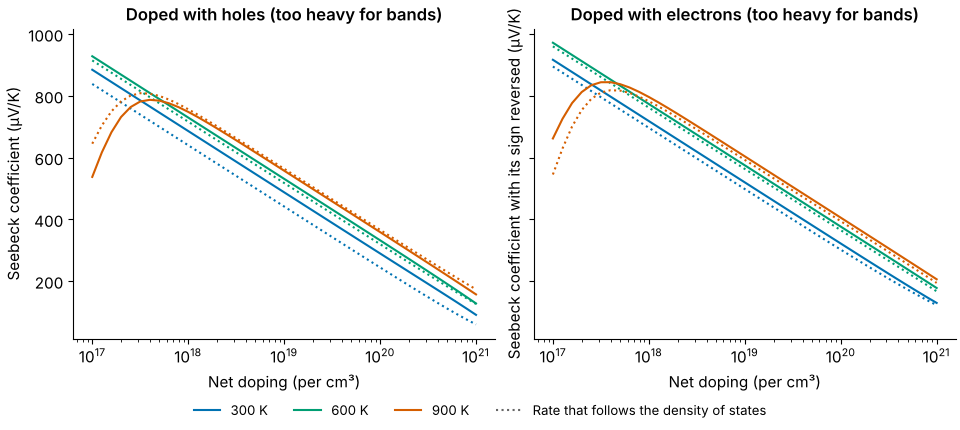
The Seebeck coefficient of state S2 of Nb5Ag3Cl28 from its bands alone, for grains side by side. Solid lines give every carrier the same time between collisions, and dotted ones a rate of scattering in proportion to the density of states. Where the carriers are too heavy for bands, the values are only formal.

With holes, which are too heavy for band transport, so that these are formal values, BoltzTraP2's sums give the following, with S in μV/K:

| T (K) | Net doping per cm³ | Fermi level into the band (eV) | S xx | S yy | S zz | Mean S | Mean S in the second model | σ/τ (S/(m s)) |
| --- | --- | --- | --- | --- | --- | --- | --- | --- |
| 300 | 10¹⁷ | −0.226 | +901 | +876 | +870 | +885 | +839 | 1.94×10¹⁴ |
| 300 | 3×10¹⁷ | −0.197 | +806 | +781 | +775 | +790 | +744 | 5.81×10¹⁴ |
| 300 | 10¹⁸ | −0.166 | +703 | +677 | +672 | +686 | +640 | 1.94×10¹⁵ |
| 300 | 3×10¹⁸ | −0.138 | +608 | +583 | +577 | +592 | +545 | 5.80×10¹⁵ |
| 300 | 10¹⁹ | −0.106 | +504 | +479 | +473 | +488 | +442 | 1.93×10¹⁶ |
| 300 | 3×10¹⁹ | −0.078 | +409 | +384 | +379 | +393 | +347 | 5.73×10¹⁶ |
| 300 | 10²⁰ | −0.046 | +305 | +281 | +277 | +290 | +245 | 1.84×10¹⁷ |
| 300 | 3×10²⁰ | −0.015 | +209 | +188 | +186 | +196 | +153 | 5.04×10¹⁷ |
| 300 | 10²¹ | +0.024 | +99 | +86 | +92 | +91 | +60 | 1.26×10¹⁸ |
| 600 | 10¹⁷ | −0.500 | +941 | +920 | +968 | +928 | +915 | 9.40×10¹³ |
| 600 | 3×10¹⁷ | −0.443 | +846 | +826 | +873 | +834 | +820 | 2.82×10¹⁴ |
| 600 | 10¹⁸ | −0.381 | +743 | +722 | +770 | +730 | +716 | 9.39×10¹⁴ |
| 600 | 3×10¹⁸ | −0.324 | +648 | +627 | +675 | +635 | +622 | 2.82×10¹⁵ |
| 600 | 10¹⁹ | −0.261 | +544 | +523 | +571 | +531 | +518 | 9.37×10¹⁵ |
| 600 | 3×10¹⁹ | −0.204 | +449 | +428 | +477 | +437 | +423 | 2.80×10¹⁶ |
| 600 | 10²⁰ | −0.141 | +345 | +324 | +374 | +332 | +320 | 9.15×10¹⁶ |
| 600 | 3×10²⁰ | −0.082 | +249 | +228 | +283 | +236 | +226 | 2.60×10¹⁷ |
| 600 | 10²¹ | −0.010 | +142 | +118 | +191 | +128 | +126 | 7.21×10¹⁷ |
| 900 | 10¹⁷ | −0.764 | +602 | +555 | −794 | +538 | +645 | 9.88×10¹³ |
| 900 | 3×10¹⁷ | −0.694 | +806 | +773 | −57 | +778 | +807 | 2.04×10¹⁴ |
| 900 | 10¹⁸ | −0.603 | +766 | +737 | +663 | +748 | +757 | 6.34×10¹⁴ |
| 900 | 3×10¹⁸ | −0.518 | +678 | +649 | +709 | +661 | +667 | 1.89×10¹⁵ |
| 900 | 10¹⁹ | −0.425 | +574 | +546 | +623 | +558 | +564 | 6.29×10¹⁵ |
| 900 | 3×10¹⁹ | −0.339 | +480 | +451 | +530 | +463 | +470 | 1.88×10¹⁶ |
| 900 | 10²⁰ | −0.245 | +376 | +347 | +427 | +359 | +366 | 6.18×10¹⁶ |
| 900 | 3×10²⁰ | −0.156 | +281 | +251 | +334 | +263 | +273 | 1.78×10¹⁷ |
| 900 | 10²¹ | −0.051 | +177 | +142 | +236 | +157 | +174 | 5.17×10¹⁷ |

With four different tenths of the k-points left out of the fit, the mean S at 300 K and 10¹⁹ holes per cm³ is +488.9, +486.8, +489.4 and +488.4.

With electrons, which are too heavy for band transport, so that these are formal values, BoltzTraP2's sums give the following, with S in μV/K:

| T (K) | Net doping per cm³ | Fermi level into the band (eV) | S xx | S yy | S zz | Mean S | Mean S in the second model | σ/τ (S/(m s)) |
| --- | --- | --- | --- | --- | --- | --- | --- | --- |
| 300 | 10¹⁷ | −0.232 | −903 | −931 | −926 | −917 | −895 | 1.72×10¹⁴ |
| 300 | 3×10¹⁷ | −0.204 | −808 | −836 | −831 | −822 | −800 | 5.15×10¹⁴ |
| 300 | 10¹⁸ | −0.173 | −704 | −732 | −727 | −718 | −697 | 1.72×10¹⁵ |
| 300 | 3×10¹⁸ | −0.145 | −609 | −638 | −633 | −624 | −602 | 5.14×10¹⁵ |
| 300 | 10¹⁹ | −0.113 | −506 | −534 | −529 | −520 | −498 | 1.71×10¹⁶ |
| 300 | 3×10¹⁹ | −0.085 | −411 | −439 | −435 | −425 | −404 | 5.10×10¹⁶ |
| 300 | 10²⁰ | −0.053 | −308 | −336 | −332 | −322 | −302 | 1.67×10¹⁷ |
| 300 | 3×10²⁰ | −0.022 | −214 | −241 | −241 | −229 | −212 | 4.73×10¹⁷ |
| 300 | 10²¹ | +0.018 | −117 | −137 | −147 | −130 | −122 | 1.32×10¹⁸ |
| 600 | 10¹⁷ | −0.510 | −967 | −970 | −998 | −972 | −960 | 1.03×10¹⁴ |
| 600 | 3×10¹⁷ | −0.454 | −873 | −876 | −904 | −877 | −866 | 3.09×10¹⁴ |
| 600 | 10¹⁸ | −0.391 | −769 | −772 | −800 | −774 | −762 | 1.03×10¹⁵ |
| 600 | 3×10¹⁸ | −0.334 | −674 | −677 | −705 | −679 | −667 | 3.09×10¹⁵ |
| 600 | 10¹⁹ | −0.272 | −570 | −574 | −601 | −575 | −563 | 1.03×10¹⁶ |
| 600 | 3×10¹⁹ | −0.215 | −476 | −479 | −507 | −481 | −469 | 3.08×10¹⁶ |
| 600 | 10²⁰ | −0.152 | −372 | −375 | −403 | −377 | −365 | 1.02×10¹⁷ |
| 600 | 3×10²⁰ | −0.093 | −278 | −279 | −309 | −282 | −271 | 2.97×10¹⁷ |
| 600 | 10²¹ | −0.023 | −176 | −173 | −208 | −178 | −167 | 8.98×10¹⁷ |
| 900 | 10¹⁷ | −0.786 | −607 | −631 | −997 | −662 | −545 | 1.08×10¹⁴ |
| 900 | 3×10¹⁷ | −0.716 | −828 | −829 | −935 | −843 | −807 | 2.30×10¹⁴ |
| 900 | 10¹⁸ | −0.625 | −793 | −788 | −837 | −796 | −783 | 7.24×10¹⁴ |
| 900 | 3×10¹⁸ | −0.540 | −705 | −699 | −743 | −707 | −696 | 2.16×10¹⁵ |
| 900 | 10¹⁹ | −0.447 | −602 | −596 | −639 | −604 | −593 | 7.19×10¹⁵ |
| 900 | 3×10¹⁹ | −0.361 | −507 | −502 | −545 | −510 | −498 | 2.15×10¹⁶ |
| 900 | 10²⁰ | −0.267 | −404 | −398 | −441 | −406 | −394 | 7.12×10¹⁶ |
| 900 | 3×10²⁰ | −0.180 | −309 | −302 | −347 | −311 | −299 | 2.09×10¹⁷ |
| 900 | 10²¹ | −0.079 | −205 | −196 | −244 | −206 | −194 | 6.47×10¹⁷ |

With four different tenths of the k-points left out of the fit, the mean S at 300 K and 10¹⁹ electrons per cm³ is −519.5, −518.5, −519.7 and −521.8.

## Ordering S1

### From the bands alone

The Seebeck coefficient S is the mean entropy that a carrier takes with it, over its charge. It depends on how the time between collisions changes with energy, and not on its size, so with few carriers, all of one kind, the bands nearly settle it. Rigid bands are filled to each doping. Two simple models show how much it hangs on the scattering: one time for all carriers, and a rate in proportion to the density of states, as sound waves give. σ/τ is the conductivity for each second of that one time. A mean S is tr(σS)/tr σ, in which each direction counts by its conductivity, so off-diagonal terms can put it outside the three entries shown. The second model's rate can turn the sign of S, which is that model's doing and no prediction. Where heat excites about as many carriers as the doping gives, electrons and holes cancel in S, which then hangs on the gap and on the ratio of their times.

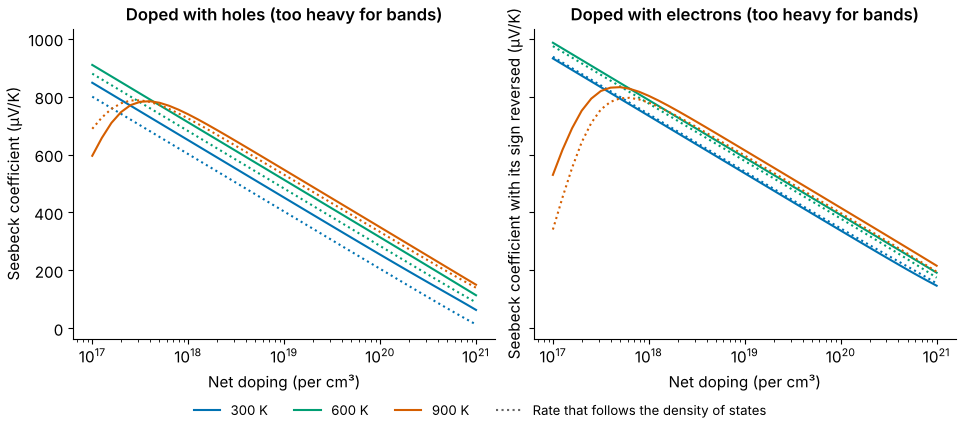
The Seebeck coefficient of state S1 of Nb5Ag3Cl28 (S2) from its bands alone, for grains side by side. Solid lines give every carrier the same time between collisions, and dotted ones a rate of scattering in proportion to the density of states. Where the carriers are too heavy for bands, the values are only formal.

With holes, which are too heavy for band transport, so that these are formal values, BoltzTraP2's sums give the following, with S in μV/K:

| T (K) | Net doping per cm³ | Fermi level into the band (eV) | S xx | S yy | S zz | Mean S | Mean S in the second model | σ/τ (S/(m s)) |
| --- | --- | --- | --- | --- | --- | --- | --- | --- |
| 300 | 10¹⁷ | −0.214 | +858 | +842 | +871 | +848 | +800 | 2.77×10¹⁴ |
| 300 | 3×10¹⁷ | −0.185 | +763 | +747 | +776 | +753 | +705 | 8.30×10¹⁴ |
| 300 | 10¹⁸ | −0.154 | +659 | +644 | +672 | +650 | +602 | 2.77×10¹⁵ |
| 300 | 3×10¹⁸ | −0.126 | +565 | +549 | +578 | +555 | +507 | 8.28×10¹⁵ |
| 300 | 10¹⁹ | −0.094 | +461 | +445 | +475 | +451 | +403 | 2.75×10¹⁶ |
| 300 | 3×10¹⁹ | −0.066 | +367 | +351 | +381 | +357 | +309 | 8.11×10¹⁶ |
| 300 | 10²⁰ | −0.033 | +264 | +248 | +281 | +255 | +205 | 2.56×10¹⁷ |
| 300 | 3×10²⁰ | −0.001 | +172 | +156 | +195 | +163 | +112 | 6.66×10¹⁷ |
| 300 | 10²¹ | +0.040 | +71 | +57 | +109 | +63 | +13 | 1.45×10¹⁸ |
| 600 | 10¹⁷ | −0.485 | +920 | +903 | +969 | +910 | +879 | 1.17×10¹⁴ |
| 600 | 3×10¹⁷ | −0.428 | +825 | +809 | +875 | +815 | +785 | 3.51×10¹⁴ |
| 600 | 10¹⁸ | −0.366 | +721 | +705 | +771 | +711 | +681 | 1.17×10¹⁵ |
| 600 | 3×10¹⁸ | −0.309 | +627 | +610 | +677 | +617 | +586 | 3.50×10¹⁵ |
| 600 | 10¹⁹ | −0.247 | +523 | +506 | +573 | +513 | +483 | 1.16×10¹⁶ |
| 600 | 3×10¹⁹ | −0.190 | +428 | +412 | +479 | +418 | +388 | 3.47×10¹⁶ |
| 600 | 10²⁰ | −0.126 | +324 | +308 | +376 | +314 | +284 | 1.13×10¹⁷ |
| 600 | 3×10²⁰ | −0.067 | +230 | +212 | +284 | +219 | +190 | 3.13×10¹⁷ |
| 600 | 10²¹ | +0.006 | +126 | +106 | +190 | +114 | +89 | 8.14×10¹⁷ |
| 900 | 10¹⁷ | −0.746 | +668 | +602 | −813 | +596 | +689 | 1.14×10¹⁴ |
| 900 | 3×10¹⁷ | −0.679 | +807 | +776 | −118 | +781 | +788 | 2.37×10¹⁴ |
| 900 | 10¹⁸ | −0.588 | +754 | +732 | +642 | +739 | +725 | 7.40×10¹⁴ |
| 900 | 3×10¹⁸ | −0.503 | +664 | +643 | +706 | +651 | +634 | 2.20×10¹⁵ |
| 900 | 10¹⁹ | −0.410 | +561 | +540 | +622 | +547 | +531 | 7.33×10¹⁵ |
| 900 | 3×10¹⁹ | −0.324 | +466 | +445 | +529 | +453 | +436 | 2.19×10¹⁶ |
| 900 | 10²⁰ | −0.230 | +362 | +341 | +426 | +349 | +333 | 7.16×10¹⁶ |
| 900 | 3×10²⁰ | −0.141 | +268 | +246 | +333 | +254 | +239 | 2.04×10¹⁷ |
| 900 | 10²¹ | −0.036 | +166 | +141 | +234 | +150 | +140 | 5.75×10¹⁷ |

With four different tenths of the k-points left out of the fit, the mean S at 300 K and 10¹⁹ holes per cm³ is +451.8, +450.4, +451.9 and +455.1.

With electrons, which are too heavy for band transport, so that these are formal values, BoltzTraP2's sums give the following, with S in μV/K:

| T (K) | Net doping per cm³ | Fermi level into the band (eV) | S xx | S yy | S zz | Mean S | Mean S in the second model | σ/τ (S/(m s)) |
| --- | --- | --- | --- | --- | --- | --- | --- | --- |
| 300 | 10¹⁷ | −0.235 | −947 | −926 | −952 | −932 | −938 | 1.03×10¹⁴ |
| 300 | 3×10¹⁷ | −0.206 | −852 | −832 | −858 | −837 | −843 | 3.10×10¹⁴ |
| 300 | 10¹⁸ | −0.175 | −748 | −728 | −754 | −734 | −740 | 1.03×10¹⁵ |
| 300 | 3×10¹⁸ | −0.147 | −654 | −633 | −659 | −639 | −645 | 3.10×10¹⁵ |
| 300 | 10¹⁹ | −0.116 | −550 | −530 | −556 | −535 | −541 | 1.03×10¹⁶ |
| 300 | 3×10¹⁹ | −0.087 | −456 | −435 | −461 | −441 | −447 | 3.08×10¹⁶ |
| 300 | 10²⁰ | −0.055 | −353 | −331 | −358 | −337 | −345 | 1.01×10¹⁷ |
| 300 | 3×10²⁰ | −0.024 | −263 | −237 | −265 | −244 | −254 | 2.92×10¹⁷ |
| 300 | 10²¹ | +0.016 | −172 | −135 | −167 | −147 | −155 | 8.65×10¹⁷ |
| 600 | 10¹⁷ | −0.510 | −1008 | −969 | −1015 | −986 | −975 | 7.67×10¹³ |
| 600 | 3×10¹⁷ | −0.453 | −913 | −874 | −920 | −892 | −880 | 2.30×10¹⁴ |
| 600 | 10¹⁸ | −0.390 | −810 | −771 | −817 | −788 | −776 | 7.66×10¹⁴ |
| 600 | 3×10¹⁸ | −0.334 | −715 | −676 | −722 | −693 | −681 | 2.30×10¹⁵ |
| 600 | 10¹⁹ | −0.271 | −611 | −572 | −618 | −589 | −578 | 7.66×10¹⁵ |
| 600 | 3×10¹⁹ | −0.214 | −517 | −478 | −524 | −495 | −483 | 2.29×10¹⁶ |
| 600 | 10²⁰ | −0.151 | −413 | −374 | −420 | −391 | −379 | 7.60×10¹⁶ |
| 600 | 3×10²⁰ | −0.092 | −318 | −278 | −325 | −296 | −283 | 2.24×10¹⁷ |
| 600 | 10²¹ | −0.020 | −214 | −172 | −222 | −192 | −175 | 7.07×10¹⁷ |
| 900 | 10¹⁷ | −0.779 | −436 | −500 | −1002 | −530 | −341 | 1.00×10¹⁴ |
| 900 | 3×10¹⁷ | −0.712 | −799 | −792 | −944 | −814 | −746 | 1.95×10¹⁴ |
| 900 | 10¹⁸ | −0.621 | −814 | −783 | −847 | −803 | −779 | 5.99×10¹⁴ |
| 900 | 3×10¹⁸ | −0.536 | −731 | −698 | −753 | −717 | −699 | 1.78×10¹⁵ |
| 900 | 10¹⁹ | −0.443 | −629 | −596 | −650 | −615 | −597 | 5.93×10¹⁵ |
| 900 | 3×10¹⁹ | −0.357 | −534 | −501 | −555 | −520 | −502 | 1.78×10¹⁶ |
| 900 | 10²⁰ | −0.263 | −430 | −397 | −451 | −416 | −398 | 5.89×10¹⁶ |
| 900 | 3×10²⁰ | −0.176 | −335 | −302 | −357 | −321 | −302 | 1.74×10¹⁷ |
| 900 | 10²¹ | −0.074 | −229 | −196 | −253 | −216 | −195 | 5.51×10¹⁷ |

With four different tenths of the k-points left out of the fit, the mean S at 300 K and 10¹⁹ electrons per cm³ is −534.5, −533.8, −534.5 and −536.2.

### Limits

The error bar on a Seebeck coefficient from the bands alone is its largest change when a tenth of the k-points is left out of the fit. That covers the sampling alone, and not the functional or the model. Spin–orbit coupling is left out of S2 and S1, though heavy elements make up much of a band edge in the run that relaxed the cell, so that side's mass is uncertain. No power factor of S2 is given for holes. The holes' conductivity mass is over 3 electron masses, so they would go only about an atomic spacing between collisions, and band transport doesn't describe them. No power factor of S2 is given for electrons. The electrons' conductivity mass is over 3 electron masses, so they would go only about an atomic spacing between collisions, and band transport doesn't describe them. The holes are so heavy that they may hop, and the Seebeck coefficient of a band then doesn't apply. The electrons are so heavy that they may hop, and the Seebeck coefficient of a band then doesn't apply. The bands are taken as rigid, and as they are at 0 K. Whether the crystal can be doped so far, or survives these temperatures, isn't decided here.
